# Polymorphs under pressure: K2Na5Li19Cu4Ag2Cl32, polymorph F2

DFT here is VASP in r²SCAN+rVV10.

The nominal charges in K2Na5Li19Cu4Ag2Cl32 are K +1, Na +1, Li +1, Cu +1, Ag +1 and Cl -1.

## The polymorphs of K2Na5Li19Cu4Ag2Cl32 under pressure

Pressure favours the denser polymorph, since its free energy rises at a rate equal to its volume. All are counted from F2, which has the lowest free energy at 300 K among those calculated in DFT, though it need not have the lowest static energy. To first order, one that lies ΔF above it and differs in volume by ΔV overtakes it at P = −ΔF/ΔV, where one GPa times one Å³ is 6.2415 meV. The static energy ΔE gives a second estimate, without vibrations or the orderings' entropy.

No new runs are needed for this. A static energy is that of the polymorph's lowest state, as it was relaxed for the ranking in r²SCAN+rVV10, with no spin–orbit coupling, and a volume is the mean over its states by their shares at 300 K. The free energies are those of the polymorphs' ranking, which adds the learned potential's harmonic vibrations and the orderings' entropy to DFT's energies. A relaxation settles a volume only roughly, so a ΔV within a chosen 0.5%, here 0.093 Å³/atom, is taken to leave the crossing unresolved.

| polymorph | volume (Å³/atom) | ΔV (Å³/atom) | ΔF at 300 K (meV/atom) | static ΔE (meV/atom) | crossing at 300 K (GPa) | static crossing (GPa) |
| --- | --- | --- | --- | --- | --- | --- |
| F2 | 18.606 | 0.000 | 0.00 | 0.00 | — | — |
| S3245 | 18.966 | +0.360 | +14.28 | +9.56 | none | none |
| F1 | 21.765 | +3.159 | +17.97 | +12.72 | none | none |
| S334 | 21.772 | +3.166 | +28.37 | +17.07 | none | none |
| S587 | 21.723 | +3.117 | +28.60 | +17.26 | none | none |
| S1309 | 21.694 | +3.088 | +29.07 | +19.17 | none | none |
| S1131 | 21.745 | +3.139 | +29.71 | +19.42 | none | none |
| S5110 | 19.169 | +0.563 | +33.49 | +23.62 | none | none |
| S3932 | 22.189 | +3.583 | +41.10 | +31.50 | none | none |

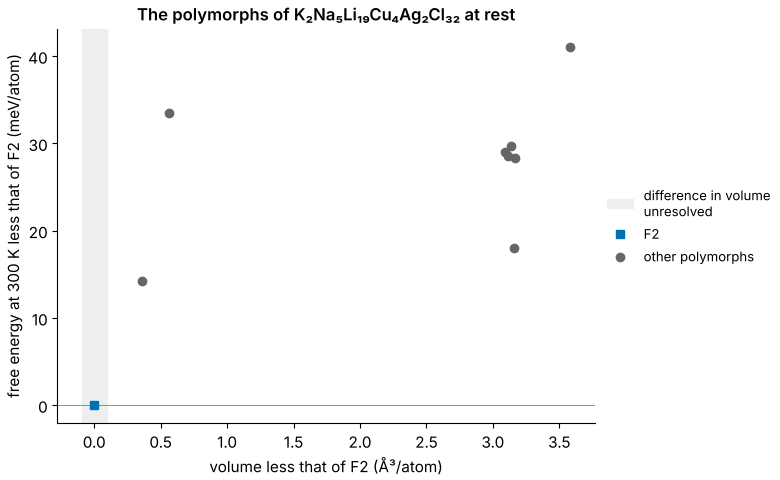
Each polymorph's free energy at 300 K against its static volume, both counted from those of F2. Pressure favours the points to the left.

First order neglects that two polymorphs may compress differently, so it holds only at a pressure that is small beside the bulk modulus. That of F2's main ordering is 32.5 GPa, and the order is followed to a fifth of it, 6.5 GPa. No polymorph that is more than 0.5% denser overtakes F2 at 300 K up to 6.5 GPa.

### How far to trust it

The thermal terms are the learned potential's and harmonic, which is poor for a polymorph with soft modes, and nothing here measures their error. The volumes are static ones at rest, so thermal expansion is left out. Only polymorphs that were calculated in DFT are compared, so a denser one that is high at rest would be missed, and so would decomposition into other compounds.
